# Bound pairs of defects: Mn2Zn3Cu2Ni2Cl18, polymorph F2

The nominal charges in Mn2Zn3Cu2Ni2Cl18 are Mn +2, Zn +2, Cu +2, Ni +2 and Cl -1.

Defects of opposite charge attract, and two antisites that undo each other can sit side by side. So the cheapest neutral exchanges or pairs of vacancies were put in one cell and relaxed, the first on its chosen site and the second on the nearest site of its kind. A vacancy near its own interstitial wasn't tried. Such a pair may heal, but where it doesn't it can be much cheaper than the two apart. Such a cell is neutral, but its dipole still meets its images. That is taken away as for two point charges, of the size that the two have when apart, in the static permittivity, and half of it joins the error bar, taken at their nominal charges if those are larger.

The supercell of 108 atoms, the settings of VASP's r²SCAN+rVV10+U, the formation energy and the crystal's chemical potentials are those of the native point defects. There the perfect cell's energy was −929.3027 eV, and the band edges gave E_v = 1.508 eV and a gap of 1.38 eV.

## The Ni-on-Zn antisite with the Zn-on-Ni antisite

The two sites are 3.56 Å apart in the perfect crystal. VASP printed this energy after each step of the relaxation, in eV, and then these last iterations.

```
   1 F= -.92918150E+03 E0= -.92918150E+03  d E =-.143280E-43  mag=    32.0003
   1 F= -.92929554E+03 E0= -.92929554E+03  d E =-.929296E+03  mag=    31.9993
   2 F= -.92930355E+03 E0= -.92930355E+03  d E =-.929304E+03  mag=    32.0000
   3 F= -.92930581E+03 E0= -.92930581E+03  d E =-.929306E+03  mag=    31.9997
   4 F= -.92930513E+03 E0= -.92930513E+03  d E =-.929305E+03  mag=    31.9999
   5 F= -.92930515E+03 E0= -.92930515E+03  d E =-.929305E+03  mag=    32.0001
   6 F= -.92930350E+03 E0= -.92930350E+03  d E =-.929303E+03  mag=    32.0000
   7 F= -.92930746E+03 E0= -.92930746E+03  d E =-.929307E+03  mag=    32.0000
   8 F= -.92930742E+03 E0= -.92930742E+03  d E =-.929307E+03  mag=    32.0002
   9 F= -.92930726E+03 E0= -.92930726E+03  d E =-.929307E+03  mag=    32.0001
  10 F= -.92930709E+03 E0= -.92930709E+03  d E =-.929307E+03  mag=    32.0000
  11 F= -.92930705E+03 E0= -.92930705E+03  d E =-.929307E+03  mag=    31.9999
  12 F= -.92930776E+03 E0= -.92930776E+03  d E =-.929308E+03  mag=    31.9999
   1 F= -.92930796E+03 E0= -.92930796E+03  d E =-.254336E-20  mag=    32.0000

       N       E                     dE             d eps       ncg     rms          rms(c)
...
DAV:   4    -0.929306855189E+03    0.19385E-01   -0.76816E-02  2744   0.742E-01    0.461E-01
DAV:   5    -0.929308898076E+03   -0.20429E-02   -0.38166E-02  2448   0.359E-01    0.500E-01
DAV:   6    -0.929308922616E+03   -0.24540E-04   -0.25561E-03  2240   0.140E-01    0.384E-01
DAV:   7    -0.929308412235E+03    0.51038E-03   -0.31733E-04  1192   0.147E-01    0.298E-01
DAV:   8    -0.929307955336E+03    0.45690E-03   -0.34454E-03  2696   0.287E-01    0.153E-01
DAV:   9    -0.929307963747E+03   -0.84105E-05   -0.11504E-03  1832   0.763E-02
   1 F= -.92930796E+03 E0= -.92930796E+03  d E =-.254336E-20  mag=    32.0000

  free  energy   TOTEN  =      -929.30796375 eV
  energy  without entropy=     -929.30796375  energy(sigma->0) =     -929.30796375
```

With the other k-point the same atoms gave this.

```
   1 F= -.92929541E+03 E0= -.92929541E+03  d E =-.607571E-15  mag=    32.0001
```

Among the native defects, the two relaxed states gave these values.

| State | E_defect − E_perfect (eV) | Far atoms' constant (V) | E_corr (eV) | E_f against the pure elements, at E_F = 0 (eV) |
|---|---|---|---|---|
| Ni-on-Zn antisite at 0 | −1.667 | 0.000 | 0.000 | 0.06 |
| Zn-on-Ni antisite at 0 | 1.649 | 0.000 | 0.000 | −0.08 |

The pair's cell lies −929.3080 − (−929.3027) = −0.005 eV from the perfect one, and its largest force ended at 0.047 eV/Å. The relaxation and the second sampling of k took 33 min of wall time on 16 CPU cores. Far apart the two are cheapest at charges 0 and 0, where they cost (−1.667) + (0.000) + (1.649) + (0.000) = −0.018 eV, counting each one's difference and its correction. Their binding energy is −0.018 − (−0.005) = −0.01 ± 0.01 eV, where a positive value means that they attract. The error bar covers the k-points, the corrections and the three relaxations, and leaves out strain between images and the functional. An exchange adds and removes nothing, so the pair costs −0.01 eV under any conditions.

## The Mn-on-Ni antisite with the Ni-on-Mn antisite

The two sites are 6.07 Å apart in the perfect crystal. VASP printed this energy after each step of the relaxation, in eV, and then these last iterations.

```
   1 F= -.92860222E+03 E0= -.92860222E+03  d E =-.115480E-22  mag=    31.9961
   1 F= -.92918807E+03 E0= -.92918807E+03  d E =-.929188E+03  mag=    27.9994
   2 F= -.92920629E+03 E0= -.92920629E+03  d E =-.929206E+03  mag=    27.9986
   3 F= -.92921135E+03 E0= -.92921135E+03  d E =-.929211E+03  mag=    28.0031
   4 F= -.92920963E+03 E0= -.92920963E+03  d E =-.929210E+03  mag=    28.0021
   5 F= -.92920774E+03 E0= -.92920774E+03  d E =-.929208E+03  mag=    28.0026
   6 F= -.92921048E+03 E0= -.92921048E+03  d E =-.929210E+03  mag=    28.0012
   7 F= -.92921350E+03 E0= -.92921350E+03  d E =-.929214E+03  mag=    27.9979
   8 F= -.92921569E+03 E0= -.92921569E+03  d E =-.929216E+03  mag=    27.9997
   9 F= -.92921539E+03 E0= -.92921539E+03  d E =-.929215E+03  mag=    28.0004
  10 F= -.92921499E+03 E0= -.92921499E+03  d E =-.929215E+03  mag=    28.0006
  11 F= -.92921482E+03 E0= -.92921482E+03  d E =-.929215E+03  mag=    28.0007
  12 F= -.92921562E+03 E0= -.92921562E+03  d E =-.929216E+03  mag=    27.9998
   1 F= -.92921370E+03 E0= -.92921370E+03  d E =-.136521E-12  mag=    28.0000

       N       E                     dE             d eps       ncg     rms          rms(c)
...
DAV:  10    -0.929216454261E+03    0.18142E-02   -0.11811E-02  2504   0.354E-01    0.787E-01
DAV:  11    -0.929216262448E+03    0.19181E-03   -0.26419E-03  2272   0.126E-01    0.694E-01
DAV:  12    -0.929215205815E+03    0.10566E-02   -0.10958E-03  1704   0.200E-01    0.521E-01
DAV:  13    -0.929213579498E+03    0.16263E-02   -0.33029E-03  2464   0.296E-01    0.279E-01
DAV:  14    -0.929213705616E+03   -0.12612E-03   -0.47200E-03  2336   0.113E-01    0.156E-01
DAV:  15    -0.929213700168E+03    0.54474E-05   -0.27341E-04  1096   0.629E-02
   1 F= -.92921370E+03 E0= -.92921370E+03  d E =-.136521E-12  mag=    28.0000

  free  energy   TOTEN  =      -929.21370017 eV
  energy  without entropy=     -929.21370017  energy(sigma->0) =     -929.21370017
```

With the other k-point the same atoms gave this.

```
   1 F= -.92920041E+03 E0= -.92920041E+03  d E =-.832098E-23  mag=    27.9998
```

Among the native defects, the two relaxed states gave these values.

| State | E_defect − E_perfect (eV) | Far atoms' constant (V) | E_corr (eV) | E_f against the pure elements, at E_F = 0 (eV) |
|---|---|---|---|---|
| Mn-on-Ni antisite at 0 | −4.626 | 0.000 | 0.000 | −1.79 |
| Ni-on-Mn antisite at 0 | 4.699 | 0.000 | 0.000 | 1.86 |

The pair's cell lies −929.2137 − (−929.3027) = 0.089 eV from the perfect one, and its largest force ended at 0.079 eV/Å. The relaxation and the second sampling of k took 69 min of wall time on 16 CPU cores. Far apart the two are cheapest at charges 0 and 0, where they cost (−4.626) + (0.000) + (4.699) + (0.000) = 0.073 eV, counting each one's difference and its correction. Their binding energy is 0.073 − (0.089) = −0.02 ± 0.01 eV, where a positive value means that they attract. The error bar covers the k-points, the corrections and the three relaxations, and leaves out strain between images and the functional. An exchange adds and removes nothing, so the pair costs 0.09 eV under any conditions.

## The Cu-on-Ni antisite with the Ni-on-Cu antisite

The two sites are 6.12 Å apart in the perfect crystal. VASP printed this energy after each step of the relaxation, in eV, and then these last iterations.

```
   1 F= -.92882428E+03 E0= -.92882428E+03  d E =-.212376E-22  mag=    33.9980
   1 F= -.92901397E+03 E0= -.92901397E+03  d E =-.929014E+03  mag=    34.0000
   2 F= -.92908474E+03 E0= -.92908474E+03  d E =-.929085E+03  mag=    34.0000
   3 F= -.92910055E+03 E0= -.92910055E+03  d E =-.929101E+03  mag=    34.0000
   4 F= -.92910302E+03 E0= -.92910302E+03  d E =-.929103E+03  mag=    34.0000
   5 F= -.92910032E+03 E0= -.92910032E+03  d E =-.929100E+03  mag=    34.0000
   6 F= -.92910586E+03 E0= -.92910586E+03  d E =-.929106E+03  mag=    34.0000
   7 F= -.92910454E+03 E0= -.92910454E+03  d E =-.929105E+03  mag=    34.0000
   8 F= -.92910502E+03 E0= -.92910502E+03  d E =-.929105E+03  mag=    34.0000
   9 F= -.92910483E+03 E0= -.92910483E+03  d E =-.929105E+03  mag=    34.0000
  10 F= -.92910711E+03 E0= -.92910711E+03  d E =-.929107E+03  mag=    34.0000
  11 F= -.92910591E+03 E0= -.92910591E+03  d E =-.929106E+03  mag=    34.0000
  12 F= -.92910702E+03 E0= -.92910702E+03  d E =-.929107E+03  mag=    34.0000
   1 F= -.92910732E+03 E0= -.92910732E+03  d E =-.557039E-21  mag=    34.0000

       N       E                     dE             d eps       ncg     rms          rms(c)
DAV:   1    -0.929106963810E+03   -0.92911E+03   -0.17854E-03  1560   0.765E-01    0.526E-02
DAV:   2    -0.929107307947E+03   -0.34414E-03   -0.37657E-03  2400   0.136E-01    0.694E-02
DAV:   3    -0.929107296125E+03    0.11822E-04   -0.14083E-04  1080   0.311E-02    0.656E-02
DAV:   4    -0.929107323775E+03   -0.27650E-04   -0.32224E-05  1072   0.252E-02
   1 F= -.92910732E+03 E0= -.92910732E+03  d E =-.557039E-21  mag=    34.0000

  free  energy   TOTEN  =      -929.10732377 eV
  energy  without entropy=     -929.10732377  energy(sigma->0) =     -929.10732377
```

With the other k-point the same atoms gave this.

```
   1 F= -.92909303E+03 E0= -.92909303E+03  d E =-.126428E-11  mag=    34.0000
```

Among the native defects, the two relaxed states gave these values.

| State | E_defect − E_perfect (eV) | Far atoms' constant (V) | E_corr (eV) | E_f against the pure elements, at E_F = 0 (eV) |
|---|---|---|---|---|
| Cu-on-Ni antisite at 0 | 2.501 | 0.000 | 0.000 | 1.64 |
| Ni-on-Cu antisite at 0 | −2.355 | 0.000 | 0.000 | −1.49 |

The pair's cell lies −929.1073 − (−929.3027) = 0.195 eV from the perfect one, and its largest force ended at 0.073 eV/Å. The relaxation and the second sampling of k took 69 min of wall time on 16 CPU cores. Far apart the two are cheapest at charges 0 and 0, where they cost (2.501) + (0.000) + (−2.355) + (0.000) = 0.146 eV, counting each one's difference and its correction. Their binding energy is 0.146 − (0.195) = −0.05 ± 0.02 eV, where a positive value means that they attract. The error bar covers the k-points, the corrections and the three relaxations, and leaves out strain between images and the functional. An exchange adds and removes nothing, so the pair costs 0.20 eV under any conditions.

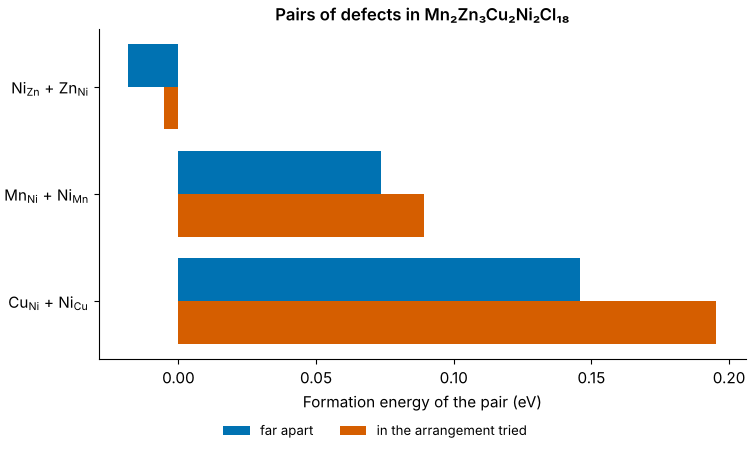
Each neutral pair's formation energy with its two defects far apart, and with the second on the nearest site of its kind to the first one's chosen site, which needn't be the closest pair in the crystal. The difference is their binding energy. A subscript is the site.

One arrangement of each pair was tried: the first defect on its chosen site, and the second on the nearest to that, which needn't be its own best. Another may bind more strongly.
